# Thermoelectric transport: Fe5Ni4O2F14, polymorph F1

The bands are VASP's, in r²SCAN, with a Hubbard U where the polymorph has one.

The nominal charges in Fe5Ni4O2F14 are Fe +2, Ni +2, O -2 and F -1.

## Thermoelectric transport in Fe5Ni4O2F14 (F1)

The values are those of one ordering, F1-420, which stands for 56% of the polymorph at 300 K. The other orderings are left out, and so is the scattering by disorder. The bands, and any rates of scattering, are those of the calculation of the carriers.

### From the bands alone

The Seebeck coefficient S is the mean entropy that a carrier takes with it, over its charge. It depends on how the time between collisions changes with energy, and not on its size, so with few carriers, all of one kind, the bands nearly settle it. Rigid bands are filled to each doping. Two simple models show how much it hangs on the scattering: one time for all carriers, and a rate in proportion to the density of states, as sound waves give. σ/τ is the conductivity for each second of that one time. A mean S is tr(σS)/tr σ, in which each direction counts by its conductivity, so off-diagonal terms can put it outside the three entries shown. The second model's rate can turn the sign of S, which is that model's doing and no prediction. Where heat excites about as many carriers as the doping gives, electrons and holes cancel in S, which then hangs on the gap and on the ratio of their times.

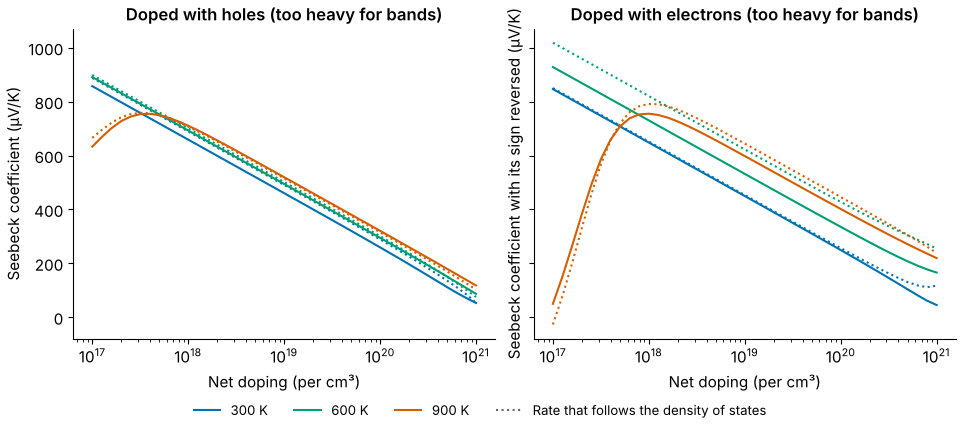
The Seebeck coefficient of Fe5Ni4O2F14 (F1) from its bands alone, for grains side by side. Solid lines give every carrier the same time between collisions, and dotted ones a rate of scattering in proportion to the density of states. Where the carriers are too heavy for bands, the values are only formal.

With holes, which are too heavy for band transport, so that these are formal values, BoltzTraP2's sums give the following, with S in μV/K:

| T (K) | Net doping per cm³ | Fermi level into the band (eV) | S xx | S yy | S zz | Mean S | Mean S in the second model | σ/τ (S/(m s)) |
| --- | --- | --- | --- | --- | --- | --- | --- | --- |
| 300 | 10¹⁷ | −0.218 | +816 | +847 | +812 | +857 | +888 | 2.43×10¹⁴ |
| 300 | 3×10¹⁷ | −0.189 | +720 | +752 | +717 | +763 | +793 | 7.28×10¹⁴ |
| 300 | 10¹⁸ | −0.158 | +617 | +648 | +613 | +659 | +689 | 2.43×10¹⁵ |
| 300 | 3×10¹⁸ | −0.130 | +522 | +553 | +519 | +564 | +595 | 7.28×10¹⁵ |
| 300 | 10¹⁹ | −0.098 | +418 | +449 | +415 | +460 | +491 | 2.43×10¹⁶ |
| 300 | 3×10¹⁹ | −0.069 | +324 | +355 | +322 | +365 | +395 | 7.27×10¹⁶ |
| 300 | 10²⁰ | −0.035 | +221 | +250 | +223 | +259 | +289 | 2.41×10¹⁷ |
| 300 | 3×10²⁰ | +0.002 | +135 | +158 | +145 | +159 | +187 | 7.08×10¹⁷ |
| 300 | 10²¹ | +0.080 | +130 | +120 | +99 | +53 | +54 | 2.12×10¹⁸ |
| 600 | 10¹⁷ | −0.462 | +930 | +918 | +761 | +891 | +899 | 2.04×10¹⁴ |
| 600 | 3×10¹⁷ | −0.405 | +837 | +825 | +819 | +797 | +804 | 6.11×10¹⁴ |
| 600 | 10¹⁸ | −0.343 | +734 | +721 | +734 | +693 | +701 | 2.04×10¹⁵ |
| 600 | 3×10¹⁸ | −0.286 | +639 | +627 | +641 | +598 | +606 | 6.11×10¹⁵ |
| 600 | 10¹⁹ | −0.223 | +536 | +523 | +538 | +494 | +502 | 2.03×10¹⁶ |
| 600 | 3×10¹⁹ | −0.166 | +442 | +429 | +444 | +399 | +407 | 6.08×10¹⁶ |
| 600 | 10²⁰ | −0.101 | +341 | +326 | +344 | +295 | +301 | 2.01×10¹⁷ |
| 600 | 3×10²⁰ | −0.035 | +254 | +233 | +259 | +197 | +200 | 5.80×10¹⁷ |
| 600 | 10²¹ | +0.060 | +162 | +126 | +182 | +87 | +75 | 1.62×10¹⁸ |
| 900 | 10¹⁷ | −0.692 | −478 | +209 | −1143 | +633 | +666 | 2.71×10¹⁴ |
| 900 | 3×10¹⁷ | −0.635 | −300 | +316 | −1202 | +752 | +758 | 5.11×10¹⁴ |
| 900 | 10¹⁸ | −0.547 | +347 | +554 | −1247 | +711 | +707 | 1.53×10¹⁵ |
| 900 | 3×10¹⁸ | −0.463 | +636 | +625 | −975 | +623 | +618 | 4.54×10¹⁵ |
| 900 | 10¹⁹ | −0.369 | +596 | +548 | +53 | +520 | +515 | 1.51×10¹⁶ |
| 900 | 3×10¹⁹ | −0.283 | +508 | +456 | +433 | +425 | +420 | 4.51×10¹⁶ |
| 900 | 10²⁰ | −0.187 | +406 | +352 | +403 | +321 | +315 | 1.48×10¹⁷ |
| 900 | 3×10²⁰ | −0.096 | +313 | +257 | +319 | +225 | +217 | 4.24×10¹⁷ |
| 900 | 10²¹ | +0.021 | +214 | +149 | +225 | +118 | +103 | 1.17×10¹⁸ |

With four different tenths of the k-points left out of the fit, the mean S at 300 K and 10¹⁹ holes per cm³ is +460.6, +460.5, +460.1 and +460.4.

With electrons, which are too heavy for band transport, so that these are formal values, BoltzTraP2's sums give the following, with S in μV/K:

| T (K) | Net doping per cm³ | Fermi level into the band (eV) | S xx | S yy | S zz | Mean S | Mean S in the second model | σ/τ (S/(m s)) |
| --- | --- | --- | --- | --- | --- | --- | --- | --- |
| 300 | 10¹⁷ | −0.224 | −850 | −845 | −1302 | −847 | −850 | 1.00×10¹⁴ |
| 300 | 3×10¹⁷ | −0.195 | −755 | −751 | −1207 | −752 | −756 | 3.01×10¹⁴ |
| 300 | 10¹⁸ | −0.164 | −651 | −647 | −1103 | −648 | −652 | 1.00×10¹⁵ |
| 300 | 3×10¹⁸ | −0.136 | −557 | −552 | −1008 | −553 | −557 | 3.01×10¹⁵ |
| 300 | 10¹⁹ | −0.104 | −453 | −448 | −904 | −450 | −453 | 9.98×10¹⁵ |
| 300 | 3×10¹⁹ | −0.076 | −358 | −353 | −808 | −354 | −359 | 2.96×10¹⁶ |
| 300 | 10²⁰ | −0.043 | −254 | −247 | −701 | −249 | −256 | 9.45×10¹⁶ |
| 300 | 3×10²⁰ | −0.010 | −161 | −147 | −593 | −151 | −167 | 2.50×10¹⁷ |
| 300 | 10²¹ | +0.040 | −92 | −31 | −432 | −45 | −117 | 4.95×10¹⁷ |
| 600 | 10¹⁷ | −0.480 | −973 | −913 | −1140 | −928 | −1019 | 6.38×10¹³ |
| 600 | 3×10¹⁷ | −0.423 | −878 | −818 | −1046 | −834 | −924 | 1.91×10¹⁴ |
| 600 | 10¹⁸ | −0.361 | −774 | −715 | −942 | −730 | −821 | 6.38×10¹⁴ |
| 600 | 3×10¹⁸ | −0.304 | −680 | −620 | −847 | −636 | −726 | 1.91×10¹⁵ |
| 600 | 10¹⁹ | −0.242 | −576 | −516 | −743 | −532 | −623 | 6.36×10¹⁵ |
| 600 | 3×10¹⁹ | −0.184 | −482 | −422 | −648 | −438 | −529 | 1.90×10¹⁶ |
| 600 | 10²⁰ | −0.120 | −381 | −319 | −541 | −335 | −428 | 6.20×10¹⁶ |
| 600 | 3×10²⁰ | −0.058 | −293 | −227 | −438 | −245 | −341 | 1.76×10¹⁷ |
| 600 | 10²¹ | +0.026 | −211 | −141 | −302 | −166 | −255 | 5.15×10¹⁷ |
| 900 | 10¹⁷ | −0.711 | −647 | −167 | −1057 | −49 | +27 | 1.81×10¹⁴ |
| 900 | 3×10¹⁷ | −0.654 | −789 | −553 | −994 | −566 | −543 | 2.41×10¹⁴ |
| 900 | 10¹⁸ | −0.567 | −816 | −733 | −897 | −755 | −791 | 6.30×10¹⁴ |
| 900 | 3×10¹⁸ | −0.482 | −739 | −677 | −803 | −697 | −743 | 1.84×10¹⁵ |
| 900 | 10¹⁹ | −0.388 | −637 | −578 | −699 | −598 | −644 | 6.11×10¹⁵ |
| 900 | 3×10¹⁹ | −0.303 | −543 | −484 | −604 | −504 | −550 | 1.83×10¹⁶ |
| 900 | 10²⁰ | −0.207 | −440 | −381 | −498 | −402 | −446 | 6.07×10¹⁶ |
| 900 | 3×10²⁰ | −0.116 | −347 | −290 | −398 | −311 | −350 | 1.80×10¹⁷ |
| 900 | 10²¹ | +0.001 | −247 | −201 | −274 | −219 | −238 | 5.97×10¹⁷ |

With four different tenths of the k-points left out of the fit, the mean S at 300 K and 10¹⁹ electrons per cm³ is −449.2, −449.3, −448.9 and −449.4.

### Limits

The error bar on a Seebeck coefficient from the bands alone is its largest change when a tenth of the k-points is left out of the fit. That covers the sampling alone, and not the functional or the model. U − J is 2 eV on Fe d, as fixed by matching half of HSE06's gap in this compound; 2.5 eV on Ni d, as fixed by matching HSE06's moment in this compound. The moments were started parallel, which needn't be the lowest order, and the cell ended with 56.0 μB. That state is kept at every temperature. That parts the two spins' edges by over 1.2 eV for holes and 114 meV for electrons. Once heat disorders the moments both spins would count alike, which can double a band's effective density of states and add up to (k/e) ln 2 to the size of its Seebeck coefficient. Any open shell's filling is the one in which the run settled, and wasn't compared with others. No power factor is given. Moments that heat has disordered would scatter the carriers and change their bands, which this calculation leaves out. The holes are so heavy that they may hop, and the Seebeck coefficient of a band then doesn't apply. The electrons are so heavy that they may hop, and the Seebeck coefficient of a band then doesn't apply. The bands are taken as rigid, and as they are at 0 K. Whether the crystal can be doped so far, or survives these temperatures, isn't decided here.
